# Powder patterns and thermal motion: Sc2Ti3Si3H30, polymorph F3

DFT here is VASP in r²SCAN+rVV10.

The nominal charges in Sc2Ti3Si3H30 are Sc +3, Ti +4, Si +4 and H -1.

The phonons here are calculated in the learned interatomic potential that was used for the structure search.

A powder pattern is how a laboratory would recognise the phase. The lines' places follow from the cell by Bragg's law, λ = 2d sin θ, and their strengths from the structure factor F = Σ f·exp(−2π² g·U·g)·exp(2πi g·r), summed over the atoms. Here g is the reciprocal vector of length 1/d, r an atom's place, U its tensor of mean square displacements, and f its scattering strength. For X-rays f starts at the atomic number and falls with sin θ/λ, and for neutrons it's a fixed length, which doesn't grow with the atomic number. Both come from standard tables for neutral, natural atoms. The wavelength is set to λ = 1.5406 Å (copper Kα₁) throughout.

Polymorph F3's values are those of ordering F3-1 (P1, 38 atoms) alone. It stands for 100% of the weight at 300 K, which is its own and that of any other orderings that weren't calculated and are assigned to it. It is periodic, so disorder among the sites isn't included.

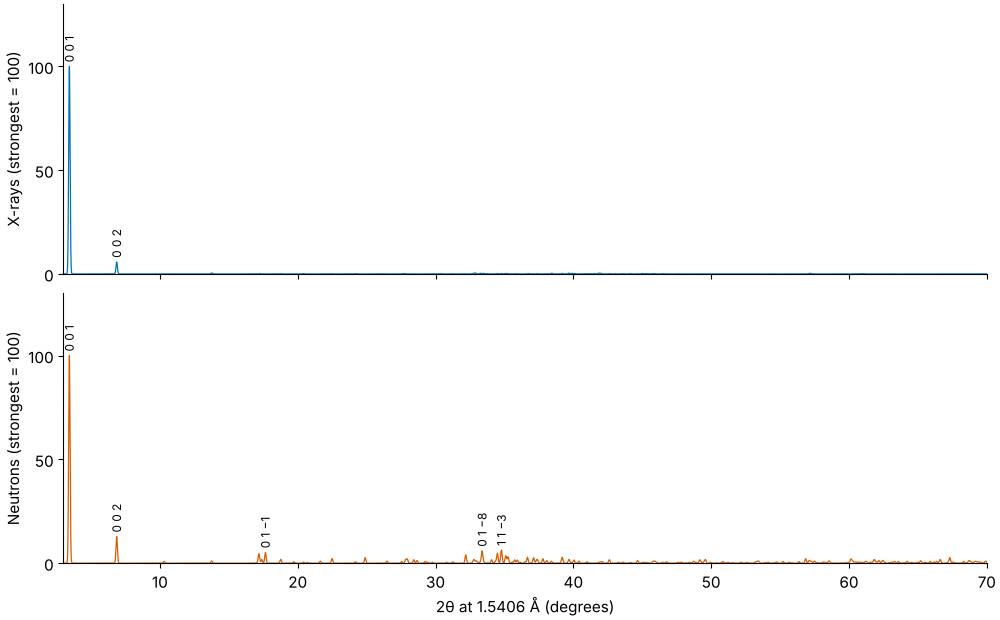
The calculated powder pattern of F3, for X-rays (top) and neutrons (bottom). Lines are given a full width of 0.12°, and some strong peaks are labelled, in the conventional cell of F3, by the reflection that adds the most at their top.

## Polymorph F3

DFT's static cell, in P1, has a = 3.222, b = 5.162 and c = 25.754 Å, with α = 87.8°, β = 89.0° and γ = 90.0°. No thermal expansion could be calculated for it, so that cell is used, and a warm sample's lines would shift.

Its harmonic phonons in the learned potential aren't all real as interpolated, so no thermal factors are applied, and the lines at high angles are too strong.

### The strongest X-ray line, worked through

For 0 0 1, d = 25.7305 Å, so 2θ = 3.43° and sin θ/λ = 0.0194 per Å. Each element's sum is over its atoms in the calculated cell of 38, and holds their phases.

| Element | f (electrons) | Sum, real part | Imaginary part |
| --- | --- | --- | --- |
| H | 0.99 | 0.613 | 4.421 |
| Si | 13.91 | −0.607 | −2.857 |
| Sc | 20.86 | −0.387 | −1.270 |
| Ti | 21.86 | −0.881 | −2.431 |

Adding f times each sum gives |F| = 120.2 electrons. The line's strength is |F|² times the number of equivalent reflections, 2, times the Lorentz and polarisation factor (1 + cos²2θ)/(sin²θ·cos θ) = 2228.6. Neutrons have the same form without the factor 1 + cos²2θ.

### Lines

From 2θ = 3.1° to 70°, 45 distinct reflections reach 1% of the strongest for X-rays or for neutrons. Reflections that overlap are listed apart.

| h k l | d (Å) | 2θ (°) | Equivalents | X-ray F (electrons) | X-ray strength (strongest = 100) | Neutron F (fm) | Neutron strength (strongest = 100) |
| --- | --- | --- | --- | --- | --- | --- | --- |
| 0 0 1 | 25.7305 | 3.43 | 2 | 120.2 | 100.0 | 36.2 | 100.0 |
| 0 0 2 | 12.8653 | 6.87 | 2 | 57.8 | 5.8 | 25.9 | 12.8 |
| 0 0 4 | 6.4326 | 13.76 | 2 | 34.1 | 0.5 | 15.0 | 1.1 |
| 0 1 0 | 5.1582 | 17.18 | 2 | 3.3 | 0.0 | 37.5 | 4.4 |
| 0 1 1 | 5.0963 | 17.39 | 2 | 8.5 | 0.0 | 24.2 | 1.8 |
| 0 1 −1 | 5.0198 | 17.65 | 2 | 9.5 | 0.0 | 42.0 | 5.2 |
| 0 1 −2 | 4.7242 | 18.77 | 2 | 22.2 | 0.1 | 26.3 | 1.8 |
| 0 1 −4 | 3.9493 | 22.49 | 2 | 23.5 | 0.1 | 35.0 | 2.2 |
| 0 1 −5 | 3.5737 | 24.90 | 2 | 10.7 | 0.0 | 42.0 | 2.7 |
| 1 0 1 | 3.2036 | 27.83 | 2 | 12.3 | 0.0 | 37.5 | 1.7 |
| 1 0 −1 | 3.1901 | 27.95 | 2 | 14.3 | 0.0 | 40.6 | 2.0 |
| 1 0 2 | 3.1379 | 28.42 | 2 | 19.0 | 0.0 | 37.3 | 1.6 |
| 1 0 −2 | 3.1128 | 28.65 | 2 | 20.4 | 0.0 | 32.6 | 1.2 |
| 0 1 8 | 2.7786 | 32.19 | 2 | 30.9 | 0.1 | 65.5 | 4.0 |
| 1 1 1 | 2.7267 | 32.82 | 2 | 61.5 | 0.3 | 35.8 | 1.1 |
| 0 1 −8 | 2.6824 | 33.38 | 2 | 21.7 | 0.0 | 81.5 | 5.7 |
| 1 1 3 | 2.6300 | 34.06 | 2 | 30.6 | 0.1 | 44.4 | 1.6 |
| 1 −1 3 | 2.5995 | 34.47 | 2 | 50.2 | 0.2 | 60.7 | 3.0 |
| 1 0 6 | 2.5972 | 34.51 | 2 | 36.9 | 0.1 | 49.6 | 2.0 |
| 0 2 0 | 2.5791 | 34.76 | 2 | 37.2 | 0.1 | 47.5 | 1.8 |
| 1 1 −3 | 2.5769 | 34.79 | 2 | 47.8 | 0.1 | 58.6 | 2.8 |
| 0 2 1 | 2.5763 | 34.79 | 2 | 18.9 | 0.0 | 51.4 | 2.1 |
| 1 0 −6 | 2.5550 | 35.09 | 2 | 45.4 | 0.1 | 58.6 | 2.7 |
| 0 1 9 | 2.5432 | 35.26 | 2 | 43.3 | 0.1 | 58.9 | 2.7 |
| 0 2 3 | 2.4970 | 35.94 | 2 | 35.5 | 0.1 | 44.5 | 1.5 |
| 1 1 5 | 2.4490 | 36.67 | 2 | 33.4 | 0.1 | 62.0 | 2.8 |
| −1 1 5 | 2.4203 | 37.12 | 2 | 38.5 | 0.1 | 60.2 | 2.6 |
| 1 −1 5 | 2.4076 | 37.32 | 2 | 8.4 | 0.0 | 40.0 | 1.1 |
| 1 0 −7 | 2.4026 | 37.40 | 2 | 58.1 | 0.2 | 44.0 | 1.4 |
| 1 1 −5 | 2.3785 | 37.79 | 2 | 11.6 | 0.0 | 55.1 | 2.1 |
| 0 2 −4 | 2.3621 | 38.07 | 2 | 51.2 | 0.1 | 41.7 | 1.2 |
| 1 −1 6 | 2.2984 | 39.16 | 2 | 34.1 | 0.1 | 45.4 | 1.3 |
| 1 0 8 | 2.2959 | 39.21 | 2 | 73.9 | 0.3 | 52.0 | 1.7 |
| 0 2 −5 | 2.2703 | 39.67 | 2 | 78.4 | 0.3 | 41.5 | 1.1 |
| 0 2 6 | 2.2495 | 40.05 | 2 | 72.5 | 0.2 | 48.9 | 1.5 |
| 1 1 7 | 2.2306 | 40.40 | 2 | 27.2 | 0.0 | 40.8 | 1.0 |
| 1 0 −9 | 2.1205 | 42.60 | 2 | 70.8 | 0.2 | 48.1 | 1.3 |
| 1 0 10 | 2.0275 | 44.66 | 2 | 51.9 | 0.1 | 49.1 | 1.2 |
| 1 2 6 | 1.8518 | 49.16 | 2 | 2.2 | 0.0 | 58.7 | 1.5 |
| −1 2 6 | 1.8372 | 49.58 | 2 | 8.6 | 0.0 | 61.6 | 1.6 |
| 1 2 10 | 1.6181 | 56.85 | 2 | 15.8 | 0.0 | 56.2 | 1.1 |
| 0 3 9 | 1.4997 | 61.81 | 2 | 19.4 | 0.0 | 63.0 | 1.2 |
| 0 3 −8 | 1.4922 | 62.16 | 2 | 36.2 | 0.0 | 61.1 | 1.1 |
| 2 1 8 | 1.4024 | 66.63 | 2 | 12.9 | 0.0 | 66.9 | 1.2 |
| −1 1 16 | 1.3899 | 67.31 | 2 | 16.2 | 0.0 | 70.8 | 1.3 |

## Limits

Texture, absorption, anomalous scattering and diffuse scattering are left out. The peaks' angles have no error bar, since the learned potential's relaxed structure is too far from DFT's for their lines to be compared. No thermal factors or expansion could be calculated for F3, since too many of its interpolated phonons in the learned potential are imaginary. Each ordering is periodic, so lines that come only from its order would be weaker, broader or absent in a disordered sample. Ordinary hydrogen gives neutrons a large incoherent background, and the deuteride's strengths would differ.
